# The electronic properties of each polymorph of KRbAgSn3F9

The nominal charges in KRbAgSn3F9 are K +1, Rb +1, Ag +1, Sn +2 and F -1. A search with a learned interatomic potential found its low states, of which a few were chosen to stand for the rest. The states were relaxed in DFT (VASP 6.6.1, r²SCAN+rVV10, PAW, a cutoff of 600 eV, no spin-orbit coupling and no U), keeping their symmetry. They were picked by the potential's energies, as the lowest states of the close polymorphs and of some unlike ones, with samples of the orderings, so some low states are left out. The relaxations used a coarser k-mesh than the final energies and bands. A structure is given by its space group, its conventional cell in Å and degrees, and one atom of each site, with its Wyckoff position and fractional coordinates. Wave vectors and meshes refer to the primitive cell that was calculated, which isn't always the one printed. An atom's neighbours are those within 1.2 times the distance of its nearest, with each distance scaled by the two atoms' covalent radii, and any within the sum of those radii.

The states, with their space group (at a looser tolerance than in the listed structures), their energy in meV per atom above the lowest in DFT and in the learned potential, their volume in Å³/atom, and their r²SCAN+rVV10 gap in eV:
F1-1 (one ordering of polymorph F1), P1: 0.0, 0.0, 18.29, 2.62 (4.75 in the hybrid)
F1-3 (an ordering of polymorph F1), P1: +0.5, +0.4, 18.25, 2.65 (4.79 in the hybrid)
F1-4 (an ordering of polymorph F1), P1: +0.8, +0.7, 18.28, 2.60 (4.72 in the hybrid)
F1-5 (an ordering of polymorph F1), P1: +3.4, +3.0, 18.30, 2.66 (4.79 in the hybrid)
F2-1 (one ordering of polymorph F2), P1: +3.4, +2.2, 18.35, 3.07 (5.14 in the hybrid)
F2-8 (an ordering of polymorph F2), P1: +4.5, +3.0, 18.35, 3.06 (5.14 in the hybrid)
F2-23 (an ordering of polymorph F2), P1: +5.0, +3.4, 18.39, 3.02 (5.09 in the hybrid)
F2-58 (an ordering of polymorph F2), P1: +5.2, +3.6, 18.34, 3.03 (5.10 in the hybrid)
F3-1 (one ordering of polymorph F3), P-1: +8.4, +10.8, 17.62, 3.47 (5.68 in the hybrid)
S274 (an ordered state), P1: +10.1, +8.6, 18.34, 3.27 (5.43 in the hybrid)
S279 (an ordered state of polymorph S274), P1: +10.3, +8.7, 18.32, 3.25 (5.40 in the hybrid)
S544 (an ordered state), P1: +10.3, +12.7, 18.20, 3.26 (5.55 in the hybrid)
S742 (an ordered state), P1: +11.9, +14.8, 18.24, 3.14 (5.32 in the hybrid)
F3-2 (an ordering of polymorph F3), P1: +12.0, +13.4, 17.69, 3.40 (5.60 in the hybrid)
F3-3 (an ordering of polymorph F3), P1: +12.2, +14.0, 17.68, 3.29 (5.47 in the hybrid)
S574 (an ordered state), Cc: +12.6, +12.9, 18.16, 2.87 (4.92 in the hybrid)
S1584 (an ordered state), P1: +13.7, +32.2, 17.33, 3.07 (5.33 in the hybrid)
S716 (an ordered state of polymorph S751), P1: +13.7, +14.5, 18.12, 2.80 (4.85 in the hybrid)
S751 (an ordered state), P1: +13.8, +14.9, 18.16, 2.77 (4.82 in the hybrid)
S746 (an ordered state), P1: +14.3, +14.8, 18.11, 3.06 (5.12 in the hybrid)
S1602 (an ordered state), P-1: +23.8, +32.8, 18.59, 3.17 (5.43 in the hybrid)
S1754 (an ordered state), Imm2: +35.2, +39.4, 18.52, 3.06 (5.23 in the hybrid)
F1-SQS (a special quasirandom structure of polymorph F1), P1: +42.1, +41.1, 18.28, 3.34 (5.62 in the hybrid)
The hybrid's share of exact exchange is 1/ε∞. For S274, S1584, S1602, S1754, F1-5, F1-3, F1-4, F2-1, F2-23, F2-8, F2-58, S279, S746, S544, S742, S716, S751, S574, F3-1, F3-3 and F3-2 it was taken from another low structure's ε∞. Any other ordering takes its framework's.

The polymorphs in DFT, with the static energy of the lowest state calculated for each, in meV per atom above the lowest of all and then against the competing mixture:
F1: 0.0, +49.4
F2: +3.4, +52.8
F3: +8.4, +57.8
S274: +10.1, +59.5
S544: +10.3, +59.6
S742: +11.9, +61.2
S574: +12.6, +62.0
S1584: +13.7, +63.0
S751: +13.7, +63.1
S746: +14.3, +63.7
S1602: +23.8, +73.1
S1754: +35.2, +84.5
In static DFT KRbAgSn3F9 lies 49.4 meV/atom above SnF2, Ag, KSn2F5 and Rb2SnF6, which are DFT's lowest mixture of the solids that the potential put in a mixture at any temperature. With the potential's free energies shifted by DFT, the lowest polymorph with DFT and its free energy above the products in meV per atom are F1 at +49.5 at 100 K, F1 at +48.1 at 300 K, F1 at +47.0 at 450 K, F1 at +45.9 at 600 K and S742 at +42.2 at 900 K. On that basis, at 100, 300, 450, 600 and 900 K KRbAgSn3F9 is unstable, and would split into Ag, KSn2F5, Rb2SnF6 and SnF2.

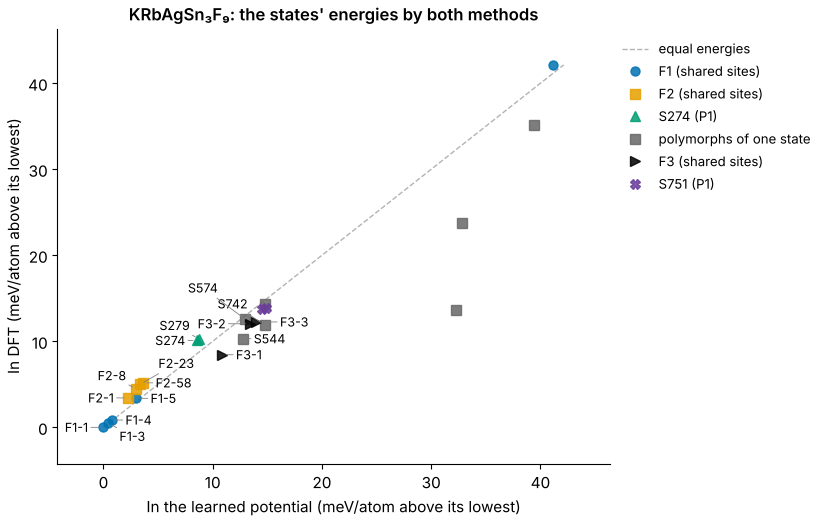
The static energies of the 23 states relaxed in r²SCAN+rVV10 against the learned potential's, by polymorph. Both put F1-1 lowest. After a common shift the two differ by 4.3 meV/atom, as a root mean square.

## Each polymorph's properties

Each polymorph has its own properties, averaged over its own orderings and no others. An ordering's share is the potential's, for all the orderings that it stands for, times the Boltzmann factor of what DFT changes in the energy of its cell. Where one ordering's DFT energy is rough, its polymorph keeps the potential's shares, and DFT moves no weight. An error of 1 meV per atom in a large cell is several kT, so DFT's shares can fall on one ordering by chance, and the average under the potential's own shares follows in brackets. The spread is that over the orderings. The polymorphs' properties are for static structures, with no thermal expansion and no shift of the gap by vibrations.

Polymorph F1 at 100 K: F1-1 88%, F1-3 9.1%, F1-4 2.9%. That is 1.3 effective orderings, and DFT moved 4.5% of the weight.
volume: 18.29 Å³/atom, spread 0.01 (18.29)
r²SCAN+rVV10 gap: 2.620 eV, spread 0.010 (2.621)
r²SCAN+rVV10 direct gap: 2.818 eV, spread 0.011 (2.819)
gap in the hybrid: 4.755 eV, spread 0.011 (4.755)
mean inverse hole mass: 0.40 per electron mass, spread 0.00 (0.39)
mean inverse electron mass: 1.37 per electron mass, spread 0.01 (1.37)
framework's ε∞: 3.00, over 88% of the weight

Polymorph F1 at 200 K: F1-1 73%, F1-3 17%, F1-4 9.4%. That is 1.7 effective orderings, and DFT moved 3.8% of the weight.
volume: 18.28 Å³/atom, spread 0.01 (18.28)
r²SCAN+rVV10 gap: 2.622 eV, spread 0.014 (2.622)
r²SCAN+rVV10 direct gap: 2.818 eV, spread 0.017 (2.818)
gap in the hybrid: 4.755 eV, spread 0.016 (4.756)
mean inverse hole mass: 0.39 per electron mass, spread 0.01 (0.39)
mean inverse electron mass: 1.37 per electron mass, spread 0.01 (1.37)
framework's ε∞: 3.00, over 73% of the weight

Polymorph F1 at 300 K: F1-1 66%, F1-3 20%, F1-4 13%, F1-5 1.4%. That is 2.0 effective orderings, and DFT moved 3.1% of the weight.
volume: 18.28 Å³/atom, spread 0.02 (18.28)
r²SCAN+rVV10 gap: 2.622 eV, spread 0.015 (2.623)
r²SCAN+rVV10 direct gap: 2.818 eV, spread 0.020 (2.818)
gap in the hybrid: 4.756 eV, spread 0.018 (4.756)
mean inverse hole mass: 0.39 per electron mass, spread 0.01 (0.39)
mean inverse electron mass: 1.37 per electron mass, spread 0.02 (1.38)
framework's ε∞: 3.00, over 66% of the weight

Polymorph F1 at 450 K: F1-1 59%, F1-3 21%, F1-4 16%, F1-5 4.5%. That is 2.4 effective orderings, and DFT moved 2.6% of the weight.
volume: 18.28 Å³/atom, spread 0.02 (18.28)
r²SCAN+rVV10 gap: 2.623 eV, spread 0.017 (2.624)
r²SCAN+rVV10 direct gap: 2.819 eV, spread 0.022 (2.819)
gap in the hybrid: 4.757 eV, spread 0.021 (4.757)
mean inverse hole mass: 0.39 per electron mass, spread 0.01 (0.39)
mean inverse electron mass: 1.38 per electron mass, spread 0.02 (1.38)
framework's ε∞: 3.00, over 59% of the weight

Polymorph F1 at 600 K: F1-1 54%, F1-3 21%, F1-4 17%, F1-5 7.9%. That is 2.7 effective orderings, and DFT moved 2.2% of the weight.
volume: 18.28 Å³/atom, spread 0.02 (18.28)
r²SCAN+rVV10 gap: 2.624 eV, spread 0.018 (2.625)
r²SCAN+rVV10 direct gap: 2.820 eV, spread 0.024 (2.821)
gap in the hybrid: 4.758 eV, spread 0.022 (4.758)
mean inverse hole mass: 0.39 per electron mass, spread 0.01 (0.39)
mean inverse electron mass: 1.38 per electron mass, spread 0.02 (1.38)
framework's ε∞: 3.00, over 54% of the weight

Polymorph F1 at 750 K: F1-1 51%, F1-3 21%, F1-4 18%, F1-5 11%. That is 2.9 effective orderings, and DFT moved 1.9% of the weight.
volume: 18.28 Å³/atom, spread 0.02 (18.28)
r²SCAN+rVV10 gap: 2.625 eV, spread 0.019 (2.626)
r²SCAN+rVV10 direct gap: 2.821 eV, spread 0.026 (2.822)
gap in the hybrid: 4.759 eV, spread 0.023 (4.759)
mean inverse hole mass: 0.39 per electron mass, spread 0.01 (0.39)
mean inverse electron mass: 1.38 per electron mass, spread 0.02 (1.38)
framework's ε∞: 3.00, over 51% of the weight

Polymorph F1 at 900 K: F1-1 48%, F1-3 20%, F1-4 18%, F1-5 13%. That is 3.1 effective orderings, and DFT moved 1.7% of the weight.
volume: 18.28 Å³/atom, spread 0.02 (18.28)
r²SCAN+rVV10 gap: 2.626 eV, spread 0.020 (2.627)
r²SCAN+rVV10 direct gap: 2.822 eV, spread 0.027 (2.823)
gap in the hybrid: 4.760 eV, spread 0.024 (4.760)
mean inverse hole mass: 0.39 per electron mass, spread 0.01 (0.39)
mean inverse electron mass: 1.38 per electron mass, spread 0.02 (1.38)
framework's ε∞: 3.00, over 48% of the weight

Polymorph F1 at 1050 K: F1-1 46%, F1-3 20%, F1-4 18%, F1-5 16%. That is 3.2 effective orderings, and DFT moved 1.5% of the weight.
volume: 18.28 Å³/atom, spread 0.02 (18.28)
r²SCAN+rVV10 gap: 2.627 eV, spread 0.020 (2.627)
r²SCAN+rVV10 direct gap: 2.823 eV, spread 0.027 (2.824)
gap in the hybrid: 4.760 eV, spread 0.024 (4.761)
mean inverse hole mass: 0.39 per electron mass, spread 0.01 (0.39)
mean inverse electron mass: 1.38 per electron mass, spread 0.02 (1.38)
framework's ε∞: 3.00, over 46% of the weight

Polymorph F1 at 1200 K: F1-1 45%, F1-3 20%, F1-4 18%, F1-5 17%. That is 3.3 effective orderings, and DFT moved 1.4% of the weight.
volume: 18.28 Å³/atom, spread 0.02 (18.28)
r²SCAN+rVV10 gap: 2.627 eV, spread 0.021 (2.628)
r²SCAN+rVV10 direct gap: 2.824 eV, spread 0.028 (2.824)
gap in the hybrid: 4.761 eV, spread 0.024 (4.762)
mean inverse hole mass: 0.39 per electron mass, spread 0.01 (0.39)
mean inverse electron mass: 1.38 per electron mass, spread 0.02 (1.38)
framework's ε∞: 3.00, over 45% of the weight

Polymorph F1 at 1500 K: F1-1 43%, F1-5 20%, F1-3 19%, F1-4 18%. That is 3.4 effective orderings, and DFT moved 1.2% of the weight.
volume: 18.28 Å³/atom, spread 0.02 (18.28)
r²SCAN+rVV10 gap: 2.628 eV, spread 0.021 (2.629)
r²SCAN+rVV10 direct gap: 2.825 eV, spread 0.028 (2.825)
gap in the hybrid: 4.762 eV, spread 0.025 (4.763)
mean inverse hole mass: 0.39 per electron mass, spread 0.01 (0.39)
mean inverse electron mass: 1.37 per electron mass, spread 0.02 (1.37)
framework's ε∞: 3.00, over 43% of the weight

Polymorph F1 at 1800 K: F1-1 41%, F1-5 22%, F1-3 19%, F1-4 18%. That is 3.5 effective orderings, and DFT moved 1.1% of the weight.
volume: 18.28 Å³/atom, spread 0.02 (18.28)
r²SCAN+rVV10 gap: 2.629 eV, spread 0.021 (2.629)
r²SCAN+rVV10 direct gap: 2.826 eV, spread 0.029 (2.826)
gap in the hybrid: 4.763 eV, spread 0.025 (4.763)
mean inverse hole mass: 0.39 per electron mass, spread 0.01 (0.39)
mean inverse electron mass: 1.37 per electron mass, spread 0.02 (1.37)
framework's ε∞: 3.00, over 41% of the weight

Polymorph F2 at 100 K: F2-1 99%. That is 1.0 effective orderings, and DFT moved 5.8% of the weight.
volume: 18.35 Å³/atom, spread 0.00 (18.35)
r²SCAN+rVV10 gap: 3.069 eV, spread 0.001 (3.068)
r²SCAN+rVV10 direct gap: 3.070 eV, spread 0.001 (3.070)
gap in the hybrid: 5.139 eV, spread 0.001 (5.138)
mean inverse hole mass: 0.13 per electron mass, spread 0.01 (0.13)
mean inverse electron mass: 0.84 per electron mass, spread 0.01 (0.84)

Polymorph F2 at 200 K: F2-1 75%, F2-8 20%, F2-58 3.0%, F2-23 2.3%. That is 1.7 effective orderings, and DFT moved 25% of the weight.
volume: 18.35 Å³/atom, spread 0.01 (18.35)
r²SCAN+rVV10 gap: 3.065 eV, spread 0.011 (3.059)
r²SCAN+rVV10 direct gap: 3.067 eV, spread 0.011 (3.062)
gap in the hybrid: 5.136 eV, spread 0.010 (5.131)
mean inverse hole mass: 0.14 per electron mass, spread 0.09 (0.17)
mean inverse electron mass: 0.83 per electron mass, spread 0.03 (0.82)

Polymorph F2 at 300 K: F2-1 43%, F2-8 36%, F2-58 13%, F2-23 8.5%. That is 3.0 effective orderings, and DFT moved 17% of the weight.
volume: 18.35 Å³/atom, spread 0.01 (18.35)
r²SCAN+rVV10 gap: 3.056 eV, spread 0.018 (3.050)
r²SCAN+rVV10 direct gap: 3.059 eV, spread 0.020 (3.053)
gap in the hybrid: 5.128 eV, spread 0.018 (5.123)
mean inverse hole mass: 0.19 per electron mass, spread 0.18 (0.24), over 92% of the weight
mean inverse electron mass: 0.82 per electron mass, spread 0.04 (0.81), over 92% of the weight

Polymorph F2 at 450 K: F2-8 39%, F2-58 25%, F2-1 22%, F2-23 15%. That is 3.5 effective orderings, and DFT moved 8.7% of the weight.
volume: 18.35 Å³/atom, spread 0.01 (18.36)
r²SCAN+rVV10 gap: 3.048 eV, spread 0.021 (3.044)
r²SCAN+rVV10 direct gap: 3.051 eV, spread 0.023 (3.046)
gap in the hybrid: 5.120 eV, spread 0.021 (5.116)
mean inverse hole mass: 0.27 per electron mass, spread 0.23 (0.30), over 85% of the weight
mean inverse electron mass: 0.82 per electron mass, spread 0.04 (0.82), over 85% of the weight

Polymorph F2 at 600 K: F2-8 38%, F2-58 31%, F2-23 17%, F2-1 14%. That is 3.5 effective orderings, and DFT moved 6.1% of the weight.
volume: 18.35 Å³/atom, spread 0.02 (18.36)
r²SCAN+rVV10 gap: 3.043 eV, spread 0.021 (3.041)
r²SCAN+rVV10 direct gap: 3.046 eV, spread 0.024 (3.043)
gap in the hybrid: 5.116 eV, spread 0.022 (5.114)
mean inverse hole mass: 0.31 per electron mass, spread 0.25 (0.34), over 83% of the weight
mean inverse electron mass: 0.82 per electron mass, spread 0.04 (0.82), over 83% of the weight

Polymorph F2 at 750 K: F2-8 36%, F2-58 35%, F2-23 19%, F2-1 10%. That is 3.4 effective orderings, and DFT moved 4.6% of the weight.
volume: 18.36 Å³/atom, spread 0.02 (18.36)
r²SCAN+rVV10 gap: 3.041 eV, spread 0.021 (3.039)
r²SCAN+rVV10 direct gap: 3.044 eV, spread 0.024 (3.042)
gap in the hybrid: 5.114 eV, spread 0.022 (5.112)
mean inverse hole mass: 0.34 per electron mass, spread 0.26 (0.36), over 81% of the weight
mean inverse electron mass: 0.82 per electron mass, spread 0.04 (0.82), over 81% of the weight

Polymorph F2 at 900 K: F2-58 37%, F2-8 34%, F2-23 20%, F2-1 8.5%. That is 3.3 effective orderings, and DFT moved 3.6% of the weight.
volume: 18.36 Å³/atom, spread 0.02 (18.36)
r²SCAN+rVV10 gap: 3.040 eV, spread 0.021 (3.038)
r²SCAN+rVV10 direct gap: 3.042 eV, spread 0.024 (3.041)
gap in the hybrid: 5.112 eV, spread 0.021 (5.111)
mean inverse hole mass: 0.36 per electron mass, spread 0.26 (0.37), over 80% of the weight
mean inverse electron mass: 0.82 per electron mass, spread 0.04 (0.82), over 80% of the weight

Polymorph F2 at 1050 K: F2-58 39%, F2-8 33%, F2-23 20%, F2-1 7.4%. That is 3.2 effective orderings, and DFT moved 3.0% of the weight.
volume: 18.36 Å³/atom, spread 0.02 (18.36)
r²SCAN+rVV10 gap: 3.039 eV, spread 0.021 (3.037)
r²SCAN+rVV10 direct gap: 3.041 eV, spread 0.023 (3.040)
gap in the hybrid: 5.112 eV, spread 0.021 (5.110)
mean inverse hole mass: 0.37 per electron mass, spread 0.26 (0.38), over 80% of the weight
mean inverse electron mass: 0.82 per electron mass, spread 0.04 (0.82), over 80% of the weight

Polymorph F2 at 1200 K: F2-58 40%, F2-8 32%, F2-23 21%, F2-1 6.6%. That is 3.2 effective orderings, and DFT moved 2.5% of the weight.
volume: 18.36 Å³/atom, spread 0.02 (18.36)
r²SCAN+rVV10 gap: 3.038 eV, spread 0.020 (3.037)
r²SCAN+rVV10 direct gap: 3.040 eV, spread 0.023 (3.039)
gap in the hybrid: 5.111 eV, spread 0.021 (5.110)
mean inverse hole mass: 0.38 per electron mass, spread 0.26 (0.39), over 79% of the weight
mean inverse electron mass: 0.82 per electron mass, spread 0.04 (0.82), over 79% of the weight

Polymorph F2 at 1500 K: F2-58 42%, F2-8 31%, F2-23 21%, F2-1 5.6%. That is 3.1 effective orderings, and DFT moved 1.9% of the weight.
volume: 18.36 Å³/atom, spread 0.02 (18.36)
r²SCAN+rVV10 gap: 3.037 eV, spread 0.020 (3.036)
r²SCAN+rVV10 direct gap: 3.039 eV, spread 0.023 (3.038)
gap in the hybrid: 5.110 eV, spread 0.021 (5.109)
mean inverse hole mass: 0.39 per electron mass, spread 0.26 (0.40), over 79% of the weight
mean inverse electron mass: 0.82 per electron mass, spread 0.04 (0.83), over 79% of the weight

Polymorph F2 at 1800 K: F2-58 43%, F2-8 30%, F2-23 22%, F2-1 5.0%. That is 3.1 effective orderings, and DFT moved 1.6% of the weight.
volume: 18.36 Å³/atom, spread 0.02 (18.36)
r²SCAN+rVV10 gap: 3.037 eV, spread 0.020 (3.036)
r²SCAN+rVV10 direct gap: 3.039 eV, spread 0.023 (3.038)
gap in the hybrid: 5.109 eV, spread 0.021 (5.109)
mean inverse hole mass: 0.40 per electron mass, spread 0.26 (0.41), over 78% of the weight
mean inverse electron mass: 0.83 per electron mass, spread 0.04 (0.83), over 78% of the weight

Polymorph F3 at 100 K: F3-1 100%. That is 1.0 effective orderings, and DFT moved under 0.05% of the weight.
volume: 17.62 Å³/atom, spread 0.00 (17.62)
r²SCAN+rVV10 gap: 3.469 eV, spread 0.000 (3.469)
r²SCAN+rVV10 direct gap: 3.568 eV, spread 0.000 (3.568)
gap in the hybrid: 5.681 eV, spread 0.000 (5.681)
mean inverse hole mass: 0.53 per electron mass, spread 0.00 (0.53)
mean inverse electron mass: 0.82 per electron mass, spread 0.00 (0.82)

Polymorph F3 at 200 K: F3-1 99%. That is 1.0 effective orderings, and DFT moved 2.6% of the weight.
volume: 17.62 Å³/atom, spread 0.01 (17.62)
r²SCAN+rVV10 gap: 3.468 eV, spread 0.011 (3.465)
r²SCAN+rVV10 direct gap: 3.567 eV, spread 0.006 (3.566)
gap in the hybrid: 5.680 eV, spread 0.012 (5.678)
mean inverse hole mass: 0.53 per electron mass, spread 0.01 (0.53)
mean inverse electron mass: 0.82 per electron mass, spread 0.01 (0.83)

Polymorph F3 at 300 K: F3-1 94%, F3-2 2.9%, F3-3 2.6%. That is 1.1 effective orderings, and DFT moved 8.7% of the weight.
volume: 17.62 Å³/atom, spread 0.02 (17.63)
r²SCAN+rVV10 gap: 3.462 eV, spread 0.031 (3.453)
r²SCAN+rVV10 direct gap: 3.564 eV, spread 0.018 (3.558)
gap in the hybrid: 5.673 eV, spread 0.036 (5.663)
mean inverse hole mass: 0.53 per electron mass, spread 0.03 (0.52)
mean inverse electron mass: 0.83 per electron mass, spread 0.04 (0.84)

Polymorph F3 at 450 K: F3-1 80%, F3-3 10%, F3-2 10%. That is 1.5 effective orderings, and DFT moved 13% of the weight.
volume: 17.63 Å³/atom, spread 0.03 (17.64)
r²SCAN+rVV10 gap: 3.443 eV, spread 0.057 (3.429)
r²SCAN+rVV10 direct gap: 3.553 eV, spread 0.032 (3.544)
gap in the hybrid: 5.652 eV, spread 0.066 (5.636)
mean inverse hole mass: 0.52 per electron mass, spread 0.05 (0.51)
mean inverse electron mass: 0.85 per electron mass, spread 0.08 (0.86)

Polymorph F3 at 600 K: F3-1 65%, F3-3 18%, F3-2 16%. That is 2.0 effective orderings, and DFT moved 12% of the weight.
volume: 17.64 Å³/atom, spread 0.03 (17.65)
r²SCAN+rVV10 gap: 3.424 eV, spread 0.070 (3.411)
r²SCAN+rVV10 direct gap: 3.542 eV, spread 0.039 (3.534)
gap in the hybrid: 5.630 eV, spread 0.081 (5.615)
mean inverse hole mass: 0.51 per electron mass, spread 0.06 (0.50)
mean inverse electron mass: 0.87 per electron mass, spread 0.10 (0.88)

Polymorph F3 at 750 K: F3-1 55%, F3-3 25%, F3-2 21%. That is 2.5 effective orderings, and DFT moved 10% of the weight.
volume: 17.65 Å³/atom, spread 0.03 (17.66)
r²SCAN+rVV10 gap: 3.409 eV, spread 0.075 (3.399)
r²SCAN+rVV10 direct gap: 3.533 eV, spread 0.042 (3.527)
gap in the hybrid: 5.613 eV, spread 0.087 (5.601)
mean inverse hole mass: 0.51 per electron mass, spread 0.07 (0.50)
mean inverse electron mass: 0.89 per electron mass, spread 0.11 (0.90)

Polymorph F3 at 900 K: F3-1 47%, F3-3 29%, F3-2 24%. That is 2.7 effective orderings, and DFT moved 8.1% of the weight.
volume: 17.65 Å³/atom, spread 0.03 (17.66)
r²SCAN+rVV10 gap: 3.399 eV, spread 0.077 (3.390)
r²SCAN+rVV10 direct gap: 3.527 eV, spread 0.043 (3.522)
gap in the hybrid: 5.601 eV, spread 0.090 (5.592)
mean inverse hole mass: 0.51 per electron mass, spread 0.07 (0.50)
mean inverse electron mass: 0.90 per electron mass, spread 0.12 (0.91)

Polymorph F3 at 1050 K: F3-1 42%, F3-3 32%, F3-2 26%. That is 2.9 effective orderings, and DFT moved 6.7% of the weight.
volume: 17.66 Å³/atom, spread 0.03 (17.66)
r²SCAN+rVV10 gap: 3.391 eV, spread 0.078 (3.385)
r²SCAN+rVV10 direct gap: 3.523 eV, spread 0.043 (3.519)
gap in the hybrid: 5.593 eV, spread 0.091 (5.585)
mean inverse hole mass: 0.51 per electron mass, spread 0.07 (0.50)
mean inverse electron mass: 0.91 per electron mass, spread 0.12 (0.91)

Polymorph F3 at 1200 K: F3-1 38%, F3-3 35%, F3-2 27%. That is 2.9 effective orderings, and DFT moved 5.6% of the weight.
volume: 17.66 Å³/atom, spread 0.03 (17.66)
r²SCAN+rVV10 gap: 3.386 eV, spread 0.078 (3.380)
r²SCAN+rVV10 direct gap: 3.520 eV, spread 0.043 (3.517)
gap in the hybrid: 5.587 eV, spread 0.091 (5.580)
mean inverse hole mass: 0.50 per electron mass, spread 0.07 (0.50)
mean inverse electron mass: 0.92 per electron mass, spread 0.12 (0.92)

Polymorph F3 at 1500 K: F3-3 38%, F3-1 33%, F3-2 29%. That is 3.0 effective orderings, and DFT moved 4.2% of the weight.
volume: 17.66 Å³/atom, spread 0.03 (17.67)
r²SCAN+rVV10 gap: 3.378 eV, spread 0.078 (3.374)
r²SCAN+rVV10 direct gap: 3.516 eV, spread 0.042 (3.513)
gap in the hybrid: 5.578 eV, spread 0.090 (5.574)
mean inverse hole mass: 0.50 per electron mass, spread 0.08 (0.50)
mean inverse electron mass: 0.93 per electron mass, spread 0.13 (0.93)

Polymorph F3 at 1800 K: F3-3 40%, F3-1 30%, F3-2 30%. That is 2.9 effective orderings, and DFT moved 3.3% of the weight.
volume: 17.67 Å³/atom, spread 0.03 (17.67)
r²SCAN+rVV10 gap: 3.374 eV, spread 0.077 (3.371)
r²SCAN+rVV10 direct gap: 3.513 eV, spread 0.042 (3.511)
gap in the hybrid: 5.573 eV, spread 0.090 (5.569)
mean inverse hole mass: 0.50 per electron mass, spread 0.08 (0.50)
mean inverse electron mass: 0.93 per electron mass, spread 0.13 (0.93)

Polymorph S274 at 100 K, from its state S274 alone, its lowest in free energy:
volume: 18.34 Å³/atom
r²SCAN+rVV10 gap: 3.273 eV
r²SCAN+rVV10 direct gap: 3.347 eV
gap in the hybrid: 5.428 eV
mean inverse hole mass: 0.21 per electron mass
mean inverse electron mass: 0.77 per electron mass

Polymorph S274 at 200 K, from its state S274 alone, its lowest in free energy:
volume: 18.34 Å³/atom
r²SCAN+rVV10 gap: 3.273 eV
r²SCAN+rVV10 direct gap: 3.347 eV
gap in the hybrid: 5.428 eV
mean inverse hole mass: 0.21 per electron mass
mean inverse electron mass: 0.77 per electron mass

Polymorph S274 at 300 K, from its state S274 alone, its lowest in free energy:
volume: 18.34 Å³/atom
r²SCAN+rVV10 gap: 3.273 eV
r²SCAN+rVV10 direct gap: 3.347 eV
gap in the hybrid: 5.428 eV
mean inverse hole mass: 0.21 per electron mass
mean inverse electron mass: 0.77 per electron mass

Polymorph S274 at 450 K, from its state S279 alone, its lowest in free energy:
volume: 18.32 Å³/atom
r²SCAN+rVV10 gap: 3.247 eV
r²SCAN+rVV10 direct gap: 3.321 eV
gap in the hybrid: 5.400 eV
mean inverse hole mass: 0.21 per electron mass
mean inverse electron mass: 0.83 per electron mass

Polymorph S274 at 600 K, from its state S279 alone, its lowest in free energy:
volume: 18.32 Å³/atom
r²SCAN+rVV10 gap: 3.247 eV
r²SCAN+rVV10 direct gap: 3.321 eV
gap in the hybrid: 5.400 eV
mean inverse hole mass: 0.21 per electron mass
mean inverse electron mass: 0.83 per electron mass

Polymorph S274 at 750 K, from its state S279 alone, its lowest in free energy:
volume: 18.32 Å³/atom
r²SCAN+rVV10 gap: 3.247 eV
r²SCAN+rVV10 direct gap: 3.321 eV
gap in the hybrid: 5.400 eV
mean inverse hole mass: 0.21 per electron mass
mean inverse electron mass: 0.83 per electron mass

Polymorph S274 at 900 K, from its state S279 alone, its lowest in free energy:
volume: 18.32 Å³/atom
r²SCAN+rVV10 gap: 3.247 eV
r²SCAN+rVV10 direct gap: 3.321 eV
gap in the hybrid: 5.400 eV
mean inverse hole mass: 0.21 per electron mass
mean inverse electron mass: 0.83 per electron mass

Polymorph S274 at 1050 K, from its state S279 alone, its lowest in free energy:
volume: 18.32 Å³/atom
r²SCAN+rVV10 gap: 3.247 eV
r²SCAN+rVV10 direct gap: 3.321 eV
gap in the hybrid: 5.400 eV
mean inverse hole mass: 0.21 per electron mass
mean inverse electron mass: 0.83 per electron mass

Polymorph S274 at 1200 K, from its state S279 alone, its lowest in free energy:
volume: 18.32 Å³/atom
r²SCAN+rVV10 gap: 3.247 eV
r²SCAN+rVV10 direct gap: 3.321 eV
gap in the hybrid: 5.400 eV
mean inverse hole mass: 0.21 per electron mass
mean inverse electron mass: 0.83 per electron mass

Polymorph S274 at 1500 K, from its state S279 alone, its lowest in free energy:
volume: 18.32 Å³/atom
r²SCAN+rVV10 gap: 3.247 eV
r²SCAN+rVV10 direct gap: 3.321 eV
gap in the hybrid: 5.400 eV
mean inverse hole mass: 0.21 per electron mass
mean inverse electron mass: 0.83 per electron mass

Polymorph S274 at 1800 K, from its state S279 alone, its lowest in free energy:
volume: 18.32 Å³/atom
r²SCAN+rVV10 gap: 3.247 eV
r²SCAN+rVV10 direct gap: 3.321 eV
gap in the hybrid: 5.400 eV
mean inverse hole mass: 0.21 per electron mass
mean inverse electron mass: 0.83 per electron mass

Polymorph S544, which is taken as one ordered structure:
volume: 18.20 Å³/atom
r²SCAN+rVV10 gap: 3.263 eV
r²SCAN+rVV10 direct gap: 3.470 eV
gap in the hybrid: 5.550 eV
mean inverse hole mass: 0.26 per electron mass
mean inverse electron mass: 0.47 per electron mass

Polymorph S742, which is taken as one ordered structure:
volume: 18.24 Å³/atom
r²SCAN+rVV10 gap: 3.143 eV
r²SCAN+rVV10 direct gap: 3.203 eV
gap in the hybrid: 5.322 eV
mean inverse hole mass: 0.35 per electron mass
mean inverse electron mass: 0.50 per electron mass

Polymorph S574, which is taken as one ordered structure:
volume: 18.16 Å³/atom
r²SCAN+rVV10 gap: 2.873 eV
r²SCAN+rVV10 direct gap: 2.873 eV
gap in the hybrid: 4.920 eV
mean inverse hole mass: 0.41 per electron mass
mean inverse electron mass: 0.73 per electron mass

Polymorph S1584, which is taken as one ordered structure:
volume: 17.33 Å³/atom
r²SCAN+rVV10 gap: 3.071 eV
r²SCAN+rVV10 direct gap: 3.275 eV
gap in the hybrid: 5.329 eV
mean inverse hole mass: 0.80 per electron mass
mean inverse electron mass: 1.50 per electron mass

Polymorph S751, which is taken as one ordered structure:
volume: 18.16 Å³/atom
r²SCAN+rVV10 gap: 2.772 eV
r²SCAN+rVV10 direct gap: 2.987 eV
gap in the hybrid: 4.820 eV
mean inverse hole mass: 0.43 per electron mass
mean inverse electron mass: 0.70 per electron mass

Polymorph S746, which is taken as one ordered structure:
volume: 18.11 Å³/atom
r²SCAN+rVV10 gap: 3.056 eV
r²SCAN+rVV10 direct gap: 3.249 eV
gap in the hybrid: 5.123 eV
mean inverse hole mass: 0.38 per electron mass
mean inverse electron mass: 0.44 per electron mass

Polymorph S1602, which is taken as one ordered structure:
volume: 18.59 Å³/atom
r²SCAN+rVV10 gap: 3.170 eV
r²SCAN+rVV10 direct gap: 3.372 eV
gap in the hybrid: 5.427 eV
mean inverse hole mass: 0.42 per electron mass
mean inverse electron mass: 1.17 per electron mass

Polymorph S1754, which is taken as one ordered structure:
volume: 18.52 Å³/atom
r²SCAN+rVV10 gap: 3.060 eV
r²SCAN+rVV10 direct gap: 3.060 eV
gap in the hybrid: 5.230 eV
mean inverse hole mass: 0.36 per electron mass
mean inverse electron mass: 1.41 per electron mass

The average r²SCAN+rVV10 gap of polymorph F1 at 300 K, as each ordering's share times its value:
F1-1: 0.6572 × 2.618 = 1.7207
F1-3: 0.1957 × 2.649 = 0.5184
F1-4: 0.1329 × 2.599 = 0.3454
F1-5: 0.0141 × 2.656 = 0.0375
The sum is 2.6220 over shares of 0.9999, which gives 2.622 eV.

The average r²SCAN+rVV10 gap of polymorph F1 at 900 K, as each ordering's share times its value:
F1-1: 0.4833 × 2.618 = 1.2654
F1-3: 0.2034 × 2.649 = 0.5388
F1-4: 0.1788 × 2.599 = 0.4647
F1-5: 0.1345 × 2.656 = 0.3573
The sum is 2.6261 over shares of 1.0000, which gives 2.626 eV.

The average r²SCAN+rVV10 gap of polymorph F2 at 300 K, as each ordering's share times its value:
F2-1: 0.4306 × 3.069 = 1.3214
F2-8: 0.3563 × 3.062 = 1.0910
F2-58: 0.1284 × 3.025 = 0.3885
F2-23: 0.0846 × 3.016 = 0.2552
The sum is 3.0561 over shares of 0.9999, which gives 3.056 eV.

The average r²SCAN+rVV10 gap of polymorph F2 at 900 K, as each ordering's share times its value:
F2-58: 0.3733 × 3.025 = 1.1294
F2-8: 0.3432 × 3.062 = 1.0509
F2-23: 0.1981 × 3.016 = 0.5974
F2-1: 0.0853 × 3.069 = 0.2619
The sum is 3.0395 over shares of 0.9999, which gives 3.040 eV.

The average r²SCAN+rVV10 gap of polymorph F3 at 300 K, as each ordering's share times its value:
F3-1: 0.9447 × 3.469 = 3.2769
F3-2: 0.0291 × 3.397 = 0.0987
F3-3: 0.0262 × 3.286 = 0.0863
The sum is 3.4619 over shares of 1.0000, which gives 3.462 eV.

The average r²SCAN+rVV10 gap of polymorph F3 at 900 K, as each ordering's share times its value:
F3-1: 0.4736 × 3.469 = 1.6428
F3-3: 0.2909 × 3.286 = 0.9559
F3-2: 0.2355 × 3.397 = 0.8000
The sum is 3.3987 over shares of 1.0000, which gives 3.399 eV.

The mean density of states of polymorph F1 at 300 K, per eV and atom, every 0.2 eV from -8 eV, with each ordering's valence top or Fermi level at 0:
0.40 0.36 0.17 0.17 0.29 0.20 0.16 0.07 0.02 0.07 0.13 0.18 0.31 0.39 0.82 1.08 1.12 1.05 1.32 1.34 1.93 2.51 2.65 1.77 1.33 0.96 0.34 0.09 0.18 0.06 0.01 0.03 0.13 0.26 0.29 0.18 0.36 0.09 0.02 0.16 0.15 0.01 0.00 0.00 0.00 0.00 0.00 0.00 0.00 0.00 0.00 0.00 0.00 0.02 0.06 0.10 0.10 0.07 0.17 0.33 0.37 0.38 0.28 0.17 0.24 0.09 0.20 0.19 0.09 0.19 0.27 0.32 0.31 0.36 0.33 0.36 0.27 0.24 0.24 0.34 0.54 0.51 0.39 0.21 0.29 0.35 0.40 0.50 0.54 0.59 0.52

The mean density of states of polymorph F1 at 900 K, per eV and atom, every 0.2 eV from -8 eV, with each ordering's valence top or Fermi level at 0:
0.39 0.37 0.17 0.18 0.28 0.20 0.16 0.07 0.02 0.07 0.13 0.18 0.31 0.38 0.83 1.07 1.12 1.05 1.31 1.34 1.92 2.52 2.64 1.78 1.32 0.97 0.35 0.09 0.19 0.06 0.01 0.03 0.13 0.25 0.29 0.18 0.36 0.09 0.02 0.16 0.15 0.01 0.00 0.00 0.00 0.00 0.00 0.00 0.00 0.00 0.00 0.00 0.00 0.02 0.05 0.10 0.10 0.07 0.17 0.33 0.38 0.37 0.28 0.17 0.23 0.09 0.21 0.18 0.09 0.19 0.27 0.32 0.32 0.36 0.33 0.36 0.28 0.24 0.24 0.33 0.52 0.52 0.40 0.22 0.29 0.35 0.40 0.49 0.53 0.60 0.53

The mean density of states of polymorph F2 at 300 K, per eV and atom, every 0.2 eV from -8 eV, with each ordering's valence top or Fermi level at 0:
0.33 0.52 0.13 0.22 0.40 0.09 0.16 0.12 0.01 0.06 0.22 0.05 0.16 0.51 0.73 1.08 1.08 1.12 1.28 1.24 1.76 2.11 2.67 2.38 1.86 0.91 0.12 0.01 0.06 0.13 0.10 0.17 0.18 0.14 0.22 0.21 0.16 0.10 0.18 0.19 0.18 0.01 0.00 0.00 0.00 0.00 0.00 0.00 0.00 0.00 0.00 0.00 0.00 0.00 0.00 0.03 0.09 0.21 0.22 0.30 0.23 0.26 0.35 0.26 0.17 0.17 0.08 0.25 0.32 0.23 0.15 0.30 0.42 0.23 0.29 0.26 0.46 0.42 0.36 0.35 0.37 0.42 0.43 0.33 0.30 0.36 0.39 0.36 0.44 0.51

The mean density of states of polymorph F2 at 900 K, per eV and atom, every 0.2 eV from -8 eV, with each ordering's valence top or Fermi level at 0:
0.33 0.51 0.13 0.22 0.39 0.09 0.16 0.12 0.01 0.06 0.22 0.06 0.15 0.52 0.73 1.08 1.08 1.11 1.28 1.25 1.75 2.12 2.67 2.37 1.88 0.90 0.11 0.01 0.06 0.13 0.09 0.18 0.17 0.14 0.22 0.20 0.16 0.10 0.18 0.19 0.17 0.01 0.00 0.00 0.00 0.00 0.00 0.00 0.00 0.00 0.00 0.00 0.00 0.00 0.00 0.04 0.09 0.21 0.23 0.30 0.24 0.25 0.35 0.26 0.18 0.17 0.09 0.25 0.32 0.23 0.15 0.29 0.42 0.23 0.29 0.25 0.46 0.44 0.34 0.31 0.45 0.48 0.38 0.29 0.29 0.37 0.43 0.33 0.45 0.50

The mean density of states of polymorph F3 at 300 K, per eV and atom, every 0.2 eV from -8 eV, with each ordering's valence top or Fermi level at 0:
0.05 0.23 0.25 0.30 0.35 0.41 0.25 0.14 0.02 0.00 0.00 0.01 0.11 0.56 0.53 0.61 0.89 1.09 1.14 1.14 1.34 1.94 1.89 2.07 2.29 1.34 1.58 0.78 0.03 0.00 0.00 0.04 0.18 0.23 0.18 0.09 0.25 0.28 0.27 0.27 0.20 0.01 0.00 0.00 0.00 0.00 0.00 0.00 0.00 0.00 0.00 0.00 0.00 0.00 0.00 0.00 0.00 0.05 0.20 0.13 0.19 0.26 0.32 0.33 0.32 0.33 0.34 0.20 0.16 0.22 0.26 0.31 0.32 0.29 0.23 0.31 0.26 0.26 0.27 0.20 0.16 0.08 0.14 0.29 0.42 0.41 0.47 0.49 0.52 0.53 0.60 0.69

The mean density of states of polymorph F3 at 900 K, per eV and atom, every 0.2 eV from -8 eV, with each ordering's valence top or Fermi level at 0:
0.09 0.26 0.27 0.31 0.33 0.35 0.22 0.14 0.02 0.00 0.00 0.06 0.16 0.48 0.58 0.67 0.88 1.07 1.13 1.19 1.44 1.89 1.89 2.12 2.17 1.39 1.59 0.61 0.02 0.00 0.01 0.08 0.20 0.23 0.15 0.12 0.26 0.26 0.25 0.27 0.16 0.01 0.00 0.00 0.00 0.00 0.00 0.00 0.00 0.00 0.00 0.00 0.00 0.00 0.00 0.00 0.01 0.09 0.19 0.13 0.23 0.27 0.31 0.32 0.31 0.31 0.32 0.21 0.18 0.24 0.28 0.31 0.30 0.27 0.24 0.31 0.29 0.25 0.25 0.20 0.16 0.12 0.17 0.27 0.39 0.44 0.49 0.51 0.52 0.55 0.61 0.64

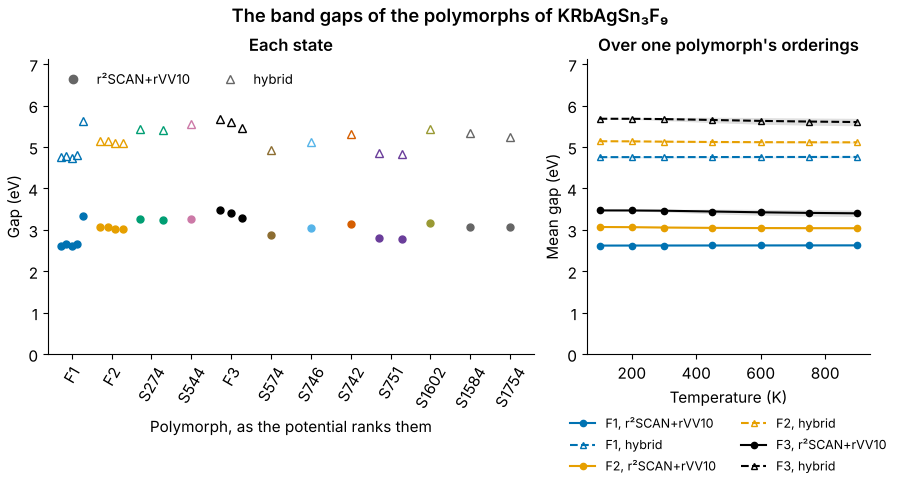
Left, the gaps of each polymorph's states that have DFT, with the hybrid's as triangles; in r²SCAN+rVV10 F1 has 2.60 to 3.34 eV, counting the cell that began quasirandom. Right, each polymorph with shared sites averaged over its own static orderings alone, with their spread shaded. In r²SCAN+rVV10 F1 has 2.62 eV at 300 K and 2.63 at 900 K; F2 has 3.06 eV at 300 K and 3.04 at 900 K; F3 has 3.46 eV at 300 K and 3.40 at 900 K.

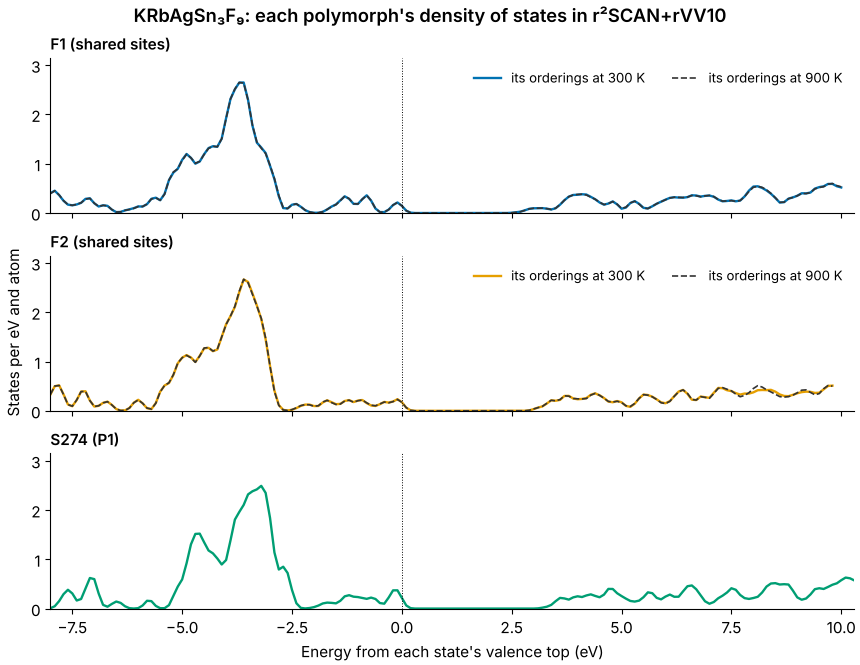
The density of states of F1, F2 and S274, the lowest 3 polymorphs in the potential at 300 K that have DFT. F1 and F2 are each averaged over its own static orderings, as weighted at 300 and 900 K. Each state's valence top is put at 0, and each is smeared by 0.1 eV.
